# Thermoelectric transport: Cs2KZn6H12Au3N6O30, polymorph F1

The bands are VASP's, in r²SCAN, with a Hubbard U where the polymorph has one.

The nominal charges in Cs2KZn6H12Au3N6O30 are Cs +1, K +1, Zn +2, H +1, Au +1, N +5 and O -2.

## Thermoelectric transport in Cs2KZn6H12Au3N6O30 (F1)

The values are those of one ordering, F1-1, which stands for 94% of the polymorph at 300 K. The other orderings are left out, and so is the scattering by disorder. The bands, and any rates of scattering, are those of the calculation of the carriers.

### From the bands alone

The Seebeck coefficient S is the mean entropy that a carrier takes with it, over its charge. It depends on how the time between collisions changes with energy, and not on its size, so with few carriers, all of one kind, the bands nearly settle it. Rigid bands are filled to each doping. Two simple models show how much it hangs on the scattering: one time for all carriers, and a rate in proportion to the density of states, as sound waves give. σ/τ is the conductivity for each second of that one time. A mean S is tr(σS)/tr σ, in which each direction counts by its conductivity, so off-diagonal terms can put it outside the three entries shown. The second model's rate can turn the sign of S, which is that model's doing and no prediction. Where heat excites about as many carriers as the doping gives, electrons and holes cancel in S, which then hangs on the gap and on the ratio of their times.

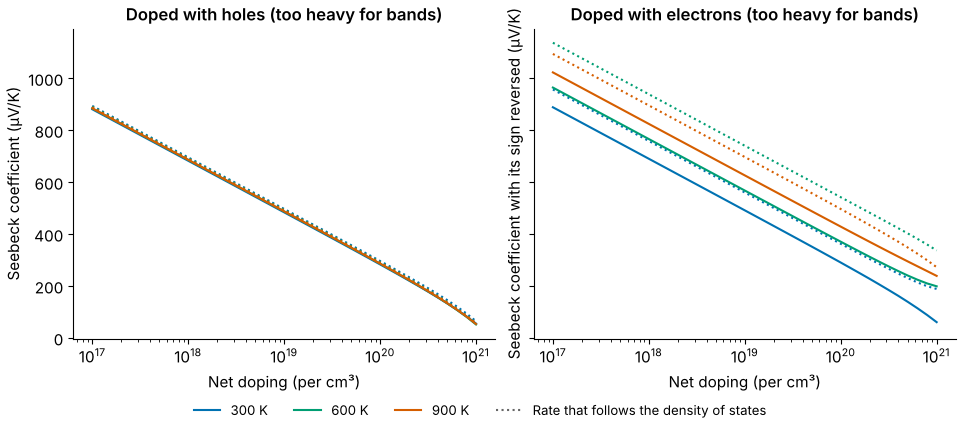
The Seebeck coefficient of Cs2KZn6H12Au3N6O30 (F1) from its bands alone, for grains side by side. Solid lines give every carrier the same time between collisions, and dotted ones a rate of scattering in proportion to the density of states. Where the carriers are too heavy for bands, the values are only formal.

With holes, which are too heavy for band transport, so that these are formal values, BoltzTraP2's sums give the following, with S in μV/K:

| T (K) | Net doping per cm³ | Fermi level into the band (eV) | S xx | S yy | S zz | Mean S | Mean S in the second model | σ/τ (S/(m s)) |
| --- | --- | --- | --- | --- | --- | --- | --- | --- |
| 300 | 10¹⁷ | −0.225 | +884 | +838 | +834 | +881 | +894 | 3.08×10¹⁴ |
| 300 | 3×10¹⁷ | −0.197 | +789 | +744 | +740 | +786 | +799 | 9.23×10¹⁴ |
| 300 | 10¹⁸ | −0.166 | +686 | +640 | +636 | +682 | +695 | 3.08×10¹⁵ |
| 300 | 3×10¹⁸ | −0.137 | +591 | +545 | +541 | +588 | +601 | 9.23×10¹⁵ |
| 300 | 10¹⁹ | −0.106 | +487 | +441 | +437 | +484 | +497 | 3.07×10¹⁶ |
| 300 | 3×10¹⁹ | −0.077 | +392 | +346 | +343 | +389 | +402 | 9.18×10¹⁶ |
| 300 | 10²⁰ | −0.045 | +286 | +241 | +238 | +283 | +296 | 3.02×10¹⁷ |
| 300 | 3×10²⁰ | −0.012 | +186 | +143 | +142 | +183 | +197 | 8.74×10¹⁷ |
| 300 | 10²¹ | +0.040 | +56 | +35 | +37 | +55 | +64 | 2.39×10¹⁸ |
| 600 | 10¹⁷ | −0.479 | +885 | +867 | +867 | +884 | +891 | 2.11×10¹⁴ |
| 600 | 3×10¹⁷ | −0.423 | +791 | +773 | +773 | +790 | +796 | 6.32×10¹⁴ |
| 600 | 10¹⁸ | −0.360 | +687 | +669 | +669 | +686 | +692 | 2.11×10¹⁵ |
| 600 | 3×10¹⁸ | −0.303 | +592 | +574 | +574 | +591 | +598 | 6.31×10¹⁵ |
| 600 | 10¹⁹ | −0.241 | +488 | +470 | +470 | +487 | +494 | 2.10×10¹⁶ |
| 600 | 3×10¹⁹ | −0.184 | +393 | +375 | +375 | +392 | +398 | 6.27×10¹⁶ |
| 600 | 10²⁰ | −0.119 | +287 | +270 | +270 | +286 | +292 | 2.05×10¹⁷ |
| 600 | 3×10²⁰ | −0.057 | +185 | +171 | +171 | +185 | +191 | 5.82×10¹⁷ |
| 600 | 10²¹ | +0.031 | +52 | +47 | +49 | +52 | +57 | 1.47×10¹⁸ |
| 900 | 10¹⁷ | −0.739 | +885 | +883 | +877 | +885 | +889 | 1.54×10¹⁴ |
| 900 | 3×10¹⁷ | −0.654 | +790 | +788 | +782 | +790 | +794 | 4.62×10¹⁴ |
| 900 | 10¹⁸ | −0.560 | +686 | +684 | +678 | +686 | +690 | 1.54×10¹⁵ |
| 900 | 3×10¹⁸ | −0.475 | +592 | +590 | +584 | +591 | +596 | 4.62×10¹⁵ |
| 900 | 10¹⁹ | −0.381 | +488 | +486 | +480 | +487 | +492 | 1.54×10¹⁶ |
| 900 | 3×10¹⁹ | −0.295 | +392 | +391 | +385 | +392 | +396 | 4.58×10¹⁶ |
| 900 | 10²⁰ | −0.200 | +287 | +286 | +279 | +286 | +290 | 1.50×10¹⁷ |
| 900 | 3×10²⁰ | −0.107 | +185 | +187 | +179 | +185 | +189 | 4.20×10¹⁷ |
| 900 | 10²¹ | +0.019 | +53 | +69 | +53 | +53 | +57 | 1.04×10¹⁸ |

With four different tenths of the k-points left out of the fit, the mean S at 300 K and 10¹⁹ holes per cm³ is +483.7, +483.6, +483.8 and +483.8.

With electrons, which are too heavy for band transport, so that these are formal values, BoltzTraP2's sums give the following, with S in μV/K:

| T (K) | Net doping per cm³ | Fermi level into the band (eV) | S xx | S yy | S zz | Mean S | Mean S in the second model | σ/τ (S/(m s)) |
| --- | --- | --- | --- | --- | --- | --- | --- | --- |
| 300 | 10¹⁷ | −0.249 | −896 | −888 | −871 | −889 | −957 | 3.81×10¹³ |
| 300 | 3×10¹⁷ | −0.221 | −802 | −793 | −776 | −794 | −862 | 1.14×10¹⁴ |
| 300 | 10¹⁸ | −0.190 | −698 | −689 | −672 | −690 | −759 | 3.81×10¹⁴ |
| 300 | 3×10¹⁸ | −0.161 | −603 | −595 | −578 | −595 | −664 | 1.14×10¹⁵ |
| 300 | 10¹⁹ | −0.130 | −499 | −491 | −474 | −491 | −560 | 3.80×10¹⁵ |
| 300 | 3×10¹⁹ | −0.101 | −404 | −395 | −379 | −396 | −466 | 1.13×10¹⁶ |
| 300 | 10²⁰ | −0.069 | −299 | −290 | −273 | −290 | −363 | 3.70×10¹⁶ |
| 300 | 3×10²⁰ | −0.039 | −201 | −189 | −171 | −190 | −270 | 1.04×10¹⁷ |
| 300 | 10²¹ | +0.003 | −91 | −62 | −39 | −61 | −189 | 2.57×10¹⁷ |
| 600 | 10¹⁷ | −0.512 | −1076 | −968 | −880 | −965 | −1137 | 2.63×10¹³ |
| 600 | 3×10¹⁷ | −0.455 | −981 | −874 | −785 | −870 | −1043 | 7.90×10¹³ |
| 600 | 10¹⁸ | −0.393 | −877 | −770 | −681 | −766 | −939 | 2.63×10¹⁴ |
| 600 | 3×10¹⁸ | −0.336 | −783 | −675 | −586 | −671 | −844 | 7.90×10¹⁴ |
| 600 | 10¹⁹ | −0.274 | −679 | −572 | −483 | −568 | −740 | 2.63×10¹⁵ |
| 600 | 3×10¹⁹ | −0.216 | −585 | −477 | −387 | −473 | −646 | 7.86×10¹⁵ |
| 600 | 10²⁰ | −0.153 | −483 | −374 | −282 | −371 | −542 | 2.59×10¹⁶ |
| 600 | 3×10²⁰ | −0.091 | −393 | −281 | −181 | −280 | −447 | 7.51×10¹⁶ |
| 600 | 10²¹ | −0.011 | −306 | −192 | −53 | −199 | −337 | 2.28×10¹⁷ |
| 900 | 10¹⁷ | −0.777 | −1087 | −1012 | −898 | −1023 | −1094 | 3.02×10¹³ |
| 900 | 3×10¹⁷ | −0.691 | −993 | −917 | −804 | −928 | −999 | 9.06×10¹³ |
| 900 | 10¹⁸ | −0.598 | −889 | −814 | −700 | −825 | −896 | 3.02×10¹⁴ |
| 900 | 3×10¹⁸ | −0.513 | −794 | −719 | −605 | −730 | −801 | 9.06×10¹⁴ |
| 900 | 10¹⁹ | −0.419 | −691 | −615 | −501 | −626 | −697 | 3.02×10¹⁵ |
| 900 | 3×10¹⁹ | −0.333 | −596 | −521 | −406 | −532 | −602 | 9.07×10¹⁵ |
| 900 | 10²⁰ | −0.238 | −491 | −417 | −301 | −429 | −497 | 3.03×10¹⁶ |
| 900 | 3×10²⁰ | −0.147 | −395 | −324 | −204 | −336 | −397 | 9.16×10¹⁶ |
| 900 | 10²¹ | −0.028 | −281 | −225 | −92 | −239 | −273 | 3.30×10¹⁷ |

With four different tenths of the k-points left out of the fit, the mean S at 300 K and 10¹⁹ electrons per cm³ is −491.5, −491.4, −491.3 and −490.6.

### Limits

The error bar on a Seebeck coefficient from the bands alone is its largest change when a tenth of the k-points is left out of the fit. That covers the sampling alone, and not the functional or the model. Spin–orbit coupling is left out of F1-1, though heavy elements make up much of a band edge in the run that relaxed the cell, so that side's mass is uncertain. No power factor is given for holes. The holes' conductivity mass is over 3 electron masses, so they would go only about an atomic spacing between collisions, and band transport doesn't describe them. No power factor is given for electrons. The electrons' conductivity mass is over 3 electron masses, so they would go only about an atomic spacing between collisions, and band transport doesn't describe them. The holes are so heavy that they may hop, and the Seebeck coefficient of a band then doesn't apply. The electrons are so heavy that they may hop, and the Seebeck coefficient of a band then doesn't apply. The bands are taken as rigid, and as they are at 0 K. Whether the crystal can be doped so far, or survives these temperatures, isn't decided here.
